# Surface energies, cleavage and equilibrium shape: Sr6Eu3Mn2CoCl24, polymorph S943

The nominal charges in Sr6Eu3Mn2CoCl24 are Sr +2, Eu +2, Mn +2, Co +2 and Cl -1.

## Set-up

The slabs are cut from polymorph S943, as DFT relaxed it. Miller indices refer to the conventional P1 cell with a = 9.173, b = 9.870 and c = 11.164 Å, α = 95.5°, β = 90.3° and γ = 117.4°.

A face's energy γ is what it costs to make a unit of its area, found from a slab with two faces: γ = (E_slab − N e_crystal)/2A, where the slab has N atoms and A is the area of one side. It sets which faces a crystal shows, where it cleaves, and how much small particles or thin films pay for their surface.

The many faces and cuts are ranked first in PET-OMat, an open machine-learned potential trained on PBE and PBE+U, with the D3 dispersion correction added. D3 alone treats Mn as Cu and Co as Cu. The faces tried are the lattice's densest planes and those whose planes of atoms lie furthest apart. Each is cut between every two planes of atoms, through a plane whose atoms can be shared between the two sides, and along the path that breaks the weakest bonds, which needn't be flat. Every slab has the crystal's own composition. The lowest cuts are relaxed with their middle held, first in their own symmetry and then after a random shake of 0.1 Å.

## The ranking in PET-OMat

| Face | Spacing of lattice planes (Å) | Widest empty space between planes of atoms (Å) | Faces of its kind, with their opposites |
| --- | --- | --- | --- |
| (001) | 11.10 | 0.90 | 2 |
| (010) | 8.71 | 1.08 | 2 |
| (100) | 8.13 | 0.93 | 2 |
| (1 −1 0) | 8.10 | 0.91 | 2 |
| (0 1 −1) | 7.25 | 0.94 | 2 |
| (1 0 −1) | 6.74 | 0.79 | 2 |
| (1 −1 1) | 6.70 | 0.74 | 2 |
| (011) | 6.51 | 0.69 | 2 |
| (−1 1 1) | 6.40 | 0.94 | 2 |
| (101) | 6.39 | 0.94 | 2 |
| (2 −1 0) | 4.59 | 1.91 | 2 |
| (012) | 4.46 | 1.11 | 2 |
| (032) | 2.46 | 1.06 | 2 |

For the cuts that were relaxed the program returned the following, with energies in J/m². Each relaxation has at most 90 steps, and a shake is kept only if it gains over 0.02 J/m² and 4%. A result is rejected if an atom moves over 3 Å, atoms come too close, the slab swells by 2.4 Å or its surface energy falls below −0.03 J/m², which may also drop a real reconstruction. Broken bonds are counted for one surface cell, whose area is given. A bond's cutoff is put in the widest gap among that pair's distances in the crystal, between 1.15 and 1.4 times the shortest, which gives 3.01 Å for Co–Cl, 2.93 Å for Mn–Cl, 3.83 Å for Sr–Cl and 3.79 Å for Eu–Cl.

| Face | Atoms | Area (Å²) | Like sides | Broken bonds | Largest move (Å) | As cut | Relaxed | Shaken |
| --- | --- | --- | --- | --- | --- | --- | --- | --- |
| (010) | 72 | 102.4 | no | 1 Mn–Cl, 5 Sr–Cl, 6 Eu–Cl | 1.57 | 0.496 | 0.340 | 0.340 |
| (001) | 72 | 80.4 | no | 2 Mn–Cl, 7 Sr–Cl | 0.94 | 0.471 | 0.345 | 0.345 |
| (1 −1 0) | 72 | 110.0 | no | 7 Eu–Cl, 6 Sr–Cl, 1 Co–Cl | 1.42 | 0.536 | 0.365 | 0.365 |
| (001) | 144 | 160.7 | no | 12 Sr–Cl, 2 Co–Cl, 4 Mn–Cl | 2.04 | 0.581 | 0.365 | 0.365 |
| (001) | 72 | 80.4 | no | 6 Sr–Cl, 1 Co–Cl, 2 Mn–Cl | 2.04 | 0.581 | 0.365 | 0.365 |
| (100) | 144 | 219.4 | no | 10 Eu–Cl, 16 Sr–Cl, 2 Mn–Cl | 2.05 | 0.537 | 0.367 | 0.367 |
| (100) | 72 | 109.7 | no | 5 Eu–Cl, 8 Sr–Cl, 1 Mn–Cl | 2.05 | 0.537 | 0.367 | 0.367 |
| (1 −1 0) | 144 | 220.1 | no | 16 Sr–Cl, 4 Co–Cl, 10 Eu–Cl | 1.01 | 0.506 | 0.368 | 0.368 |
| (1 −1 0) | 72 | 110.0 | no | 8 Sr–Cl, 2 Co–Cl, 5 Eu–Cl | 1.01 | 0.506 | 0.368 | 0.368 |
| (100) | 72 | 109.7 | no | 7 Eu–Cl, 6 Sr–Cl, 1 Mn–Cl | 0.71 | 0.555 | 0.370 | 0.370 |
| (1 −1 1) | 72 | 133.2 | no | 1 Mn–Cl, 10 Sr–Cl, 6 Eu–Cl, 1 Co–Cl | 0.58 | 0.514 | 0.376 | 0.376 |
| (0 1 −1) | 72 | 123.0 | no | 1 Mn–Cl, 2 Co–Cl, 6 Eu–Cl, 10 Sr–Cl | 2.77 | 0.581 | 0.378 (cut to 40 steps, as more were rejected) | rejected |
| (100) | 72 | 109.7 | no | 9 Sr–Cl, 2 Co–Cl, 1 Mn–Cl, 4 Eu–Cl | 1.26 | 0.528 | 0.383 | 0.383 |
| (010) | 72 | 102.4 | no | 10 Sr–Cl, 2 Co–Cl, 1 Mn–Cl, 3 Eu–Cl | 2.19 | 0.666 | 0.383 | 0.383 |
| (1 0 −1) | 72 | 132.4 | no | 10 Sr–Cl, 2 Mn–Cl, 6 Eu–Cl | 0.80 | 0.542 | 0.387 | 0.387 |
| (011) | 72 | 136.9 | no | 10 Sr–Cl, 3 Eu–Cl, 1 Mn–Cl | 2.82 | 0.602 | 0.395 | 0.395 |
| (1 −1 1) | 144 | 266.3 | no | 22 Sr–Cl, 12 Eu–Cl, 2 Co–Cl | 0.69 | 0.521 | 0.397 | 0.397 |
| (1 −1 1) | 72 | 133.2 | no | 11 Sr–Cl, 6 Eu–Cl, 1 Co–Cl | 0.69 | 0.521 | 0.397 | 0.398 |
| (001) | 72 | 80.4 | no | 4 Eu–Cl, 8 Sr–Cl | 0.51 | 0.526 | 0.398 | 0.398 |
| (−1 1 1) | 72 | 139.3 | no | 11 Sr–Cl, 2 Mn–Cl, 5 Eu–Cl | 1.61 | 0.633 | 0.399 | 0.399 |
| (101) | 72 | 139.5 | no | 11 Sr–Cl, 2 Mn–Cl, 4 Eu–Cl, 2 Co–Cl | 0.77 | 0.564 | 0.399 | 0.399 |
| (1 −1 0) | 72 | 110.0 | no | 10 Sr–Cl, 2 Mn–Cl, 4 Eu–Cl | 0.74 | 0.574 | 0.400 | 0.400 |
| (2 −1 0) | 144 | 388.8 | no | 20 Eu–Cl, 32 Sr–Cl, 4 Mn–Cl, 2 Co–Cl | 1.29 | 0.589 | 0.405 | 0.405 |
| (0 1 −1) | 144 | 246.1 | no | 1 Mn–Cl, 3 Co–Cl, 13 Eu–Cl, 20 Sr–Cl | 2.32 | 0.567 | 0.406 (cut to 40 steps, as more were rejected) | rejected |
| (101) | 72 | 139.5 | no | 7 Eu–Cl, 1 Co–Cl, 10 Sr–Cl | 2.86 | 0.578 | 0.408 | 0.408 |
| (011) | 144 | 273.8 | no | 10 Eu–Cl, 20 Sr–Cl | 2.94 | 0.642 | 0.411 | 0.411 |
| (011) | 72 | 136.9 | no | 5 Eu–Cl, 10 Sr–Cl | 2.94 | 0.642 | 0.411 | 0.411 |
| (1 0 −1) | 72 | 132.4 | no | 11 Sr–Cl, 1 Mn–Cl, 6 Eu–Cl | 0.64 | 0.568 | 0.413 | 0.413 |
| (101) | 72 | 139.5 | no | 13 Sr–Cl, 2 Mn–Cl, 4 Eu–Cl, 2 Co–Cl | 2.25 | 0.596 | 0.413 (cut to 40 steps, as more were rejected) | rejected |
| (012) | 108 | 199.8 | no | 8 Eu–Cl, 17 Sr–Cl, 2 Mn–Cl, 1 Co–Cl | 2.12 | 0.634 | 0.414 | 0.414 |
| (0 1 −1) | 72 | 123.0 | no | 2 Mn–Cl, 10 Sr–Cl, 3 Eu–Cl | 0.94 | 0.569 | 0.414 | 0.414 |
| (−1 1 1) | 144 | 278.6 | no | 24 Sr–Cl, 9 Eu–Cl, 8 Mn–Cl | 2.81 | 0.720 | 0.418 | rejected |
| (−1 1 1) | 72 | 139.3 | no | 10 Sr–Cl, 1 Mn–Cl, 7 Eu–Cl | 1.05 | 0.555 | 0.419 | 0.419 |
| (2 −1 0) | 72 | 194.4 | no | 15 Sr–Cl, 2 Mn–Cl, 1 Co–Cl, 11 Eu–Cl | 1.59 | 0.596 | 0.419 | 0.419 |
| (0 1 −1) | 72 | 123.0 | no | 10 Sr–Cl, 7 Eu–Cl, 1 Co–Cl | 1.51 | 0.562 | 0.423 | 0.423 |
| (2 −1 0) | 72 | 194.4 | no | 9 Eu–Cl, 17 Sr–Cl, 2 Mn–Cl, 1 Co–Cl | 1.43 | 0.585 | 0.423 | 0.423 |
| (101) | 72 | 139.5 | no | 5 Eu–Cl, 11 Sr–Cl, 2 Co–Cl | 1.18 | 0.597 | 0.428 | 0.428 |
| (1 0 −1) | 144 | 264.7 | no | 19 Sr–Cl, 1 Co–Cl, 5 Mn–Cl, 12 Eu–Cl | 2.20 | 0.637 | 0.428 | 0.428 |
| (1 −1 1) | 72 | 133.2 | no | 10 Sr–Cl, 1 Co–Cl, 2 Mn–Cl, 6 Eu–Cl | 1.04 | 0.589 | 0.430 | 0.430 |
| (1 −1 1) | 72 | 133.2 | no | 11 Sr–Cl, 6 Eu–Cl, 1 Co–Cl | 1.05 | 0.622 | 0.431 | 0.431 |
| (101) | 144 | 279.0 | no | 10 Eu–Cl, 1 Mn–Cl, 22 Sr–Cl, 4 Co–Cl | 2.50 | 0.700 | 0.433 | 0.433 |
| (2 −1 0) | 72 | 194.4 | no | 2 Mn–Cl, 17 Sr–Cl, 9 Eu–Cl, 1 Co–Cl | 1.57 | 0.606 | 0.438 | 0.438 |
| (1 0 −1) | 144 | 264.7 | no | 20 Sr–Cl, 4 Mn–Cl, 12 Eu–Cl | 0.71 | 0.621 | 0.439 | 0.439 |
| (−1 1 1) | 144 | 278.6 | no | 24 Sr–Cl, 10 Eu–Cl, 8 Mn–Cl | 2.66 | 0.735 | 0.440 (cut to 40 steps, as more were rejected) | rejected |
| (2 −1 0) | 72 | 194.4 | no | 12 Sr–Cl, 1 Co–Cl, 1 Mn–Cl, 14 Eu–Cl | 1.46 | 0.664 | 0.441 | 0.441 |
| (012) | 108 | 199.8 | no | 16 Sr–Cl, 4 Mn–Cl, 3 Eu–Cl | 2.60 | 0.622 | 0.446 | 0.443 |
| (1 0 −1) | 72 | 132.4 | no | 11 Sr–Cl, 1 Mn–Cl, 6 Eu–Cl | 1.21 | 0.658 | 0.446 | 0.446 |
| (032) | 144 | 362.0 | no | 3 Mn–Cl, 25 Sr–Cl, 12 Eu–Cl | 2.67 | 0.590 | 0.448 | 0.447 |
| (012) | 108 | 199.8 | no | 20 Sr–Cl, 8 Eu–Cl | 2.07 | 0.666 | 0.456 | 0.456 |
| (−1 1 1) | 144 | 278.6 | no | 10 Eu–Cl, 5 Mn–Cl, 22 Sr–Cl | 2.45 | 0.735 | 0.456 | 0.456 |
| (2 −1 0) | 72 | 194.4 | no | 3 Mn–Cl, 10 Eu–Cl, 17 Sr–Cl | 1.83 | 0.661 | 0.458 | 0.458 |
| (011) | 72 | 136.9 | no | 8 Sr–Cl, 1 Co–Cl, 1 Mn–Cl, 7 Eu–Cl | 2.85 | 0.650 | 0.458 | 0.458 |
| (010) | 72 | 102.4 | no | 6 Sr–Cl, 6 Eu–Cl, 2 Mn–Cl | 1.96 | 0.776 | 0.464 | 0.464 |
| (010) | 72 | 102.4 | no | 3 Eu–Cl, 1 Co–Cl, 7 Sr–Cl, 3 Mn–Cl | 1.90 | 0.807 | 0.477 | 0.477 |
| (0 1 −1) | 72 | 123.0 | no | 14 Sr–Cl, 3 Eu–Cl | 1.69 | 0.671 | 0.499 | 0.499 |
| (010) | 72 | 102.4 | no | 5 Sr–Cl, 8 Eu–Cl | 0.56 | 0.679 | 0.500 | 0.500 |
| (012) | 108 | 199.8 | no | 22 Sr–Cl, 7 Eu–Cl | 2.43 | 0.734 | 0.508 | 0.507 |
| (1 −1 1) | 72 | 133.2 | no | 1 Mn–Cl, 7 Eu–Cl, 11 Sr–Cl | 1.52 | 0.749 | 0.520 | 0.520 |
| (032) | 144 | 362.0 | no | 18 Eu–Cl, 25 Sr–Cl | 2.73 | 0.679 | 0.585 | 0.585 |
| (001) | 72 | 80.4 | no | 12 Sr–Cl, 2 Eu–Cl | 1.51 | 0.937 | 0.601 | 0.601 |
| (101) | 72 | 139.5 | no | 11 Sr–Cl, 8 Eu–Cl, 1 Mn–Cl | 1.26 | 0.835 | 0.605 | 0.605 |
| (032) | 144 | 362.0 | no | 29 Sr–Cl, 3 Co–Cl, 6 Mn–Cl, 15 Eu–Cl | 1.71 | 1.060 | 0.836 (cut to 40 steps, as more were rejected) | rejected |

A face's best cut is its lowest, though a tie within 5% goes to one with like sides, and then to the one with fewest atoms. The whole ranking took 11 minutes on a machine with 16 CPU cores.

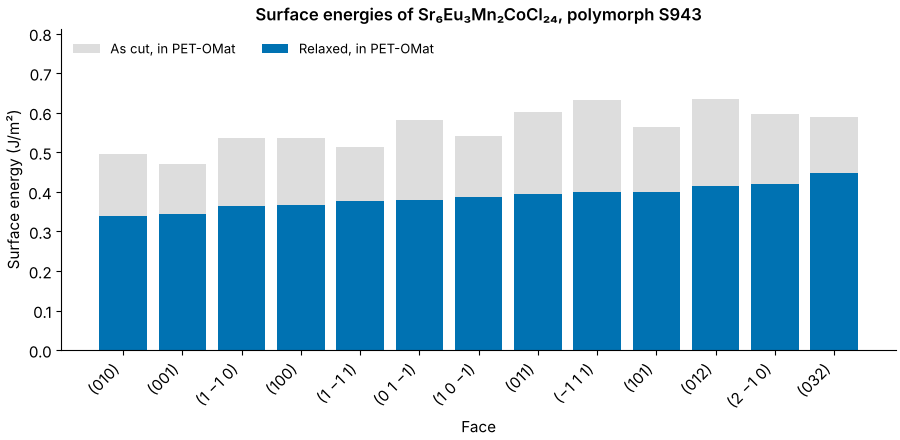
The energy of each face's best cut, before and after relaxing in PET-OMat.

## The equilibrium shape

By Wulff's construction, the shape of least surface energy for its volume has each face at a distance from the centre in proportion to its γ. A face whose plane lies outside the others' doesn't appear. Where a slab's sides differ, both get their mean energy.

| Face | γ (J/m²) | Share of the area |
| --- | --- | --- |
| (010) | 0.340 | 17% |
| (001) | 0.345 | 17% |
| (1 −1 0) | 0.365 | 12% |
| (100) | 0.367 | 12% |
| (1 −1 1) | 0.376 | 9% |
| (0 1 −1) | 0.378 | 8% |
| (1 0 −1) | 0.387 | 8% |
| (011) | 0.395 | 5% |
| (−1 1 1) | 0.399 | 6% |
| (101) | 0.399 | 5% |
| (012) | 0.414 | none |
| (2 −1 0) | 0.419 | none |
| (032) | 0.448 | none |

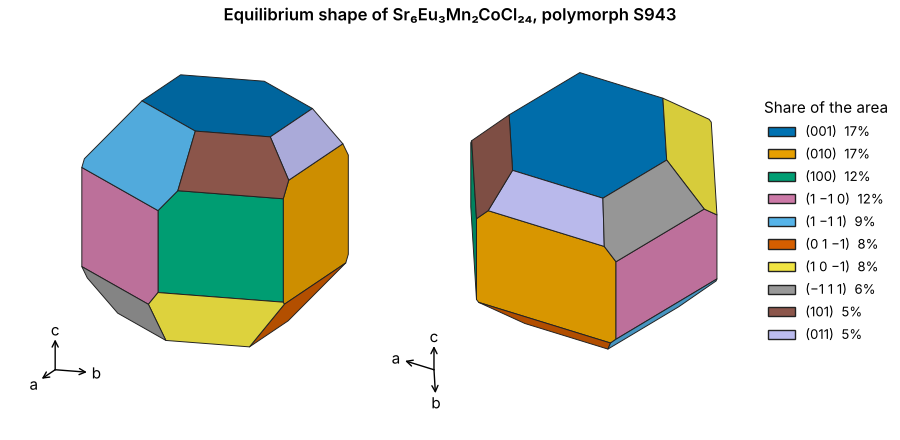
The equilibrium shape by Wulff's construction from PET-OMat's surface energies, seen from two directions. Faces that symmetry makes equal share a colour with their opposites, and the arrows are the cell's edges.

The mean over the area is Σ share × γ = 0.366 J/m², and the faces' spread about it is 6% of that. With the distances in units of γ, the shape has an area of 2.08 and a volume of 0.254, so its shape factor A/V^(2/3) is 5.19, against (36π)^(1/3) = 4.84 for a sphere. The crystal has 24.77 Å³ an atom, so a particle whose volume is that of a cube of side L has a surface energy per atom of 22.87 meV/Å² × 5.19 × 24.77 Å³/L, which is 59 meV for 5 nm, 15 meV for 20 nm and 3 meV for 100 nm.

## The slabs' thickness

Low cuts are relaxed again in PET-OMat, and then with more repeats and a deeper skin of free atoms. They aren't shaken, so they can lie above the ranking's values. It returned:

| Face | Atoms | Thickness (Å) | Energy (eV) | Crystal's energy per atom (eV) | γ (J/m²) |
| --- | --- | --- | --- | --- | --- |
| (010) | 72 | 17.78 | −379.5388 | −5.331667 | 0.3396 |
| (010) | 108 | 26.48 | −571.5743 | −5.331667 | 0.3321 |

## Result

No slab was finished in DFT. In PET-OMat the lowest face is (010) at 0.34 J/m². Its cut breaks 1 Mn–Cl bond, 5 Sr–Cl bonds and 6 Eu–Cl bonds in each surface cell. Making two such faces takes 2γ = 0.68 J/m², or 42 meV/Å². In PET-OMat the 13 faces run from 0.34 to 0.45 J/m².

By PET-OMat's energies the equilibrium crystal has the most area on (001) (17% of its area), (010) (17%) and (100) (12%), with a mean of 0.37 J/m².

## Limits

The faces are clean, in vacuum and at 0 K, and have the crystal's own composition. A rearrangement that one shake missed, a reconstruction in a larger cell, another termination or adsorbed molecules could lower them. In PET-OMat an atom moves over 2 Å on (100), (0 1 −1), (011), (012) and (032), which may be a reaction. DFT didn't check that, and the ranking depends on it. (010) has no DFT value, since its run didn't finish. PET-OMat's values have no error bar, and it has no explicit spins, though this crystal is a magnet.
